# Inelastic neutron scattering: KEr3Te3Br18Cl4, polymorph F1

The nominal charges in KEr3Te3Br18Cl4 are K +1, Er +3, Te +4, Br -1 and Cl -1.

The phonons here are calculated in the learned interatomic potential that was used for the structure search.

A neutron that creates a phonon loses that phonon's energy, so the scattering at each momentum transfer Q maps the spectrum. For one mode of angular frequency ω and eigenvector e, the strength is |Σ b·exp(−Q·U·Q/2)·(Q·e)/√m|²·(n + 1)·ħ/(2ω). Σ runs over the primitive cell's N atoms, b is the natural element's coherent scattering length in pymatgen's table, U the atom's mean square displacement, m its mass and n the mode's occupation. The dynamical matrix is taken at Q with the atoms' positions in its phases, so e already holds the phase factor through which the atoms interfere. S(Q, E) is the sum of the strengths in an energy bin, averaged over the directions of Q, and divided by N and by the bin's width. Modes under 0.1 THz are left out.

Polymorph F1 is an ensemble of orderings. This covers ordering F1-117 (P1, 58 atoms), ordering F1-1 (P1, 58 atoms) and ordering F1-771 (P1, 58 atoms), which stand for 59%, 34% and 6% of its weight at 300 K, each for itself and for any uncalculated orderings that are assigned to it.

## Ordering F1-117

The phonons are the learned potential's, from a supercell of 1218 atoms. In each of 40 shells of Q, 0.25 1/Å thick, 100 vectors were drawn at random. The table gives S(Q, E) in thousandths of fm² per meV and atom, averaged over ranges of Q in 1/Å. Empty rows are skipped. Below the optical modes the scattering comes from few of the vectors, and is the least sure. Warming fills the low modes, but its thermal factor also weakens every one-phonon line, so the warm spectrum can lie under the cold one at high energies.

| Energy (meV) | 20 K, Q 0 to 2 | 20 K, Q 2 to 4 | 20 K, Q 4 to 6 | 20 K, Q 6 to 8 | 20 K, Q 8 to 10 | 300 K, Q 2 to 10 |
| --- | --- | --- | --- | --- | --- | --- |
| 0.0 to 0.9 | 11.7 | 132.5 | 371.1 | 540.2 | 724.5 | 896.3 |
| 0.9 to 1.8 | 20.5 | 230.3 | 524.8 | 821.5 | 1185.9 | 1341.2 |
| 1.8 to 2.7 | 23.9 | 257.5 | 583.3 | 956.5 | 1378.2 | 1290.7 |
| 2.7 to 3.6 | 18.1 | 186.2 | 436.2 | 716.7 | 1010.9 | 807.0 |
| 3.6 to 4.4 | 17.2 | 157.6 | 384.8 | 620.9 | 885.0 | 599.4 |
| 4.4 to 5.3 | 16.0 | 150.7 | 358.5 | 600.2 | 844.8 | 505.7 |
| 5.3 to 6.2 | 14.7 | 124.1 | 313.7 | 515.5 | 726.6 | 376.6 |
| 6.2 to 7.1 | 12.9 | 106.3 | 269.1 | 436.6 | 617.3 | 282.6 |
| 7.1 to 8.0 | 10.0 | 78.3 | 191.1 | 323.3 | 448.8 | 191.8 |
| 8.0 to 8.9 | 10.0 | 76.8 | 198.5 | 347.7 | 471.5 | 182.7 |
| 8.9 to 9.8 | 8.7 | 69.3 | 174.3 | 296.6 | 402.6 | 149.4 |
| 9.8 to 10.7 | 5.6 | 45.6 | 111.8 | 185.0 | 259.8 | 87.4 |
| 10.7 to 11.6 | 11.3 | 85.6 | 212.6 | 361.4 | 502.4 | 160.5 |
| 11.6 to 12.4 | 8.7 | 60.3 | 158.6 | 266.6 | 366.9 | 112.7 |
| 12.4 to 13.3 | 6.3 | 45.4 | 110.7 | 195.4 | 267.7 | 77.3 |
| 13.3 to 14.2 | 6.5 | 45.7 | 115.5 | 202.8 | 274.4 | 79.6 |
| 14.2 to 15.1 | 5.2 | 33.1 | 82.2 | 147.1 | 201.1 | 49.2 |
| 15.1 to 16.0 | 3.5 | 21.5 | 53.1 | 88.1 | 126.5 | 34.8 |
| 16.0 to 16.9 | 1.6 | 10.0 | 26.3 | 47.6 | 65.8 | 17.8 |
| 16.9 to 17.8 | 2.8 | 15.8 | 40.9 | 67.8 | 99.3 | 25.2 |
| 17.8 to 18.7 | 1.4 | 8.6 | 21.0 | 36.1 | 54.9 | 13.6 |
| 18.7 to 19.5 | 1.5 | 8.3 | 22.3 | 39.6 | 57.5 | 15.3 |
| 19.5 to 20.4 | 2.3 | 13.4 | 35.5 | 65.1 | 89.7 | 20.9 |
| 20.4 to 21.3 | 1.9 | 11.4 | 27.8 | 48.0 | 70.2 | 16.0 |
| 21.3 to 22.2 | 3.0 | 15.5 | 40.5 | 71.4 | 103.2 | 22.6 |
| 22.2 to 23.1 | 2.0 | 9.2 | 23.4 | 41.9 | 68.1 | 15.1 |
| 23.1 to 24.0 | 0.0 | 0.1 | 0.4 | 0.4 | 0.8 | 0.2 |
| 24.0 to 24.9 | 1.2 | 7.0 | 17.0 | 29.8 | 45.0 | 9.8 |
| 24.9 to 25.8 | 3.0 | 17.9 | 46.1 | 82.8 | 111.7 | 28.5 |
| 25.8 to 26.7 | 2.6 | 16.7 | 40.4 | 70.4 | 105.6 | 24.9 |
| 26.7 to 27.5 | 2.1 | 14.1 | 33.3 | 61.8 | 86.9 | 20.9 |
| 27.5 to 28.4 | 2.0 | 12.9 | 32.2 | 59.1 | 82.7 | 19.7 |
| 28.4 to 29.3 | 3.2 | 16.3 | 43.3 | 79.9 | 113.7 | 24.9 |
| 29.3 to 30.2 | 3.8 | 20.7 | 54.5 | 96.2 | 134.8 | 30.3 |
| 30.2 to 31.1 | 4.5 | 22.0 | 56.1 | 104.2 | 148.3 | 30.1 |
| 31.1 to 32.0 | 3.0 | 15.6 | 38.1 | 68.8 | 102.0 | 22.3 |
| 32.0 to 32.9 | 2.5 | 12.6 | 33.9 | 60.3 | 91.3 | 19.3 |
| 32.9 to 33.8 | 1.8 | 8.7 | 23.1 | 39.6 | 59.2 | 13.0 |
| 33.8 to 34.7 | 0.9 | 4.9 | 12.5 | 24.8 | 32.2 | 6.6 |

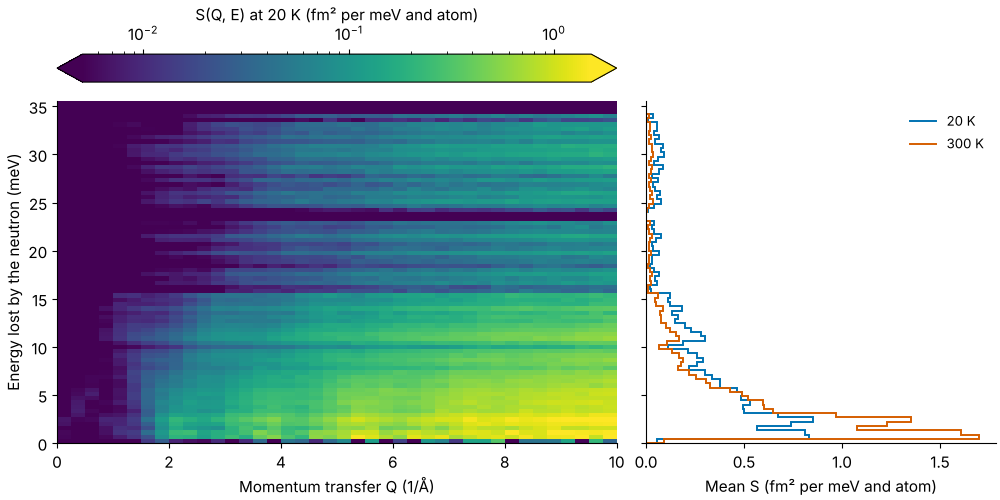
The coherent one-phonon scattering by a powder of ordering F1-117 at 20 K (left, on a logarithmic scale), and its mean over Q from 2 to 10 1/Å at two temperatures (right). The speckle comes from sampling 100 vectors in each shell of Q.

These are the peaks of the mean spectrum at 20 K. A peak is a bin, 0.44 meV wide, that stands over three combined standard errors above the dip between it and any higher one. The search starts after the first bin that lies wholly above 0.1 THz, and at most the ten highest are listed.

| Energy (meV) | THz | S (fm² per meV and atom) | Standard error of S over ten batches of directions |
| --- | --- | --- | --- |
| 2.4 | 0.59 | 0.8498 | ±0.0109 |
| 4.2 | 1.02 | 0.5314 | ±0.0047 |
| 8.7 | 2.09 | 0.2895 | ±0.0029 |
| 10.9 | 2.63 | 0.2987 | ±0.0038 |
| 13.1 | 3.17 | 0.1620 | ±0.0019 |
| 14.0 | 3.38 | 0.1854 | ±0.0012 |
| 15.3 | 3.71 | 0.1213 | ±0.0025 |
| 28.7 | 6.93 | 0.0845 | ±0.0016 |
| 30.0 | 7.25 | 0.0908 | ±0.0010 |
| 30.9 | 7.47 | 0.0880 | ±0.0007 |

## Ordering F1-1

The phonons are the learned potential's, from a supercell of 1218 atoms. In each of 40 shells of Q, 0.25 1/Å thick, 100 vectors were drawn at random. The table gives S(Q, E) in thousandths of fm² per meV and atom, averaged over ranges of Q in 1/Å. Empty rows are skipped. Below the optical modes the scattering comes from few of the vectors, and is the least sure. Warming fills the low modes, but its thermal factor also weakens every one-phonon line, so the warm spectrum can lie under the cold one at high energies.

| Energy (meV) | 20 K, Q 0 to 2 | 20 K, Q 2 to 4 | 20 K, Q 4 to 6 | 20 K, Q 6 to 8 | 20 K, Q 8 to 10 | 300 K, Q 2 to 10 |
| --- | --- | --- | --- | --- | --- | --- |
| 0.0 to 0.9 | 5.1 | 63.6 | 200.0 | 248.4 | 376.0 | 660.1 |
| 0.9 to 1.7 | 21.3 | 237.2 | 559.4 | 862.0 | 1302.8 | 1526.3 |
| 1.7 to 2.6 | 22.0 | 244.9 | 545.1 | 918.3 | 1337.1 | 1334.2 |
| 2.6 to 3.5 | 17.9 | 192.8 | 454.7 | 739.2 | 1037.5 | 927.3 |
| 3.5 to 4.3 | 17.0 | 158.8 | 381.6 | 645.3 | 933.8 | 666.5 |
| 4.3 to 5.2 | 16.4 | 152.7 | 371.7 | 622.9 | 887.0 | 576.8 |
| 5.2 to 6.0 | 15.6 | 138.4 | 343.0 | 573.2 | 810.1 | 461.1 |
| 6.0 to 6.9 | 11.4 | 94.3 | 244.2 | 397.4 | 567.6 | 279.8 |
| 6.9 to 7.8 | 10.7 | 83.6 | 205.0 | 344.7 | 492.2 | 216.5 |
| 7.8 to 8.6 | 9.9 | 80.1 | 202.1 | 354.1 | 490.3 | 208.8 |
| 8.6 to 9.5 | 7.5 | 60.9 | 154.0 | 260.3 | 359.7 | 142.5 |
| 9.5 to 10.4 | 5.8 | 45.3 | 117.1 | 198.7 | 276.8 | 105.2 |
| 10.4 to 11.2 | 11.5 | 86.6 | 216.3 | 373.3 | 517.9 | 187.9 |
| 11.2 to 12.1 | 10.2 | 74.3 | 196.2 | 331.8 | 469.0 | 159.3 |
| 12.1 to 13.0 | 6.4 | 44.7 | 111.4 | 191.6 | 262.9 | 84.5 |
| 13.0 to 13.8 | 3.8 | 31.6 | 77.7 | 137.7 | 183.2 | 61.0 |
| 13.8 to 14.7 | 7.7 | 50.9 | 125.9 | 231.6 | 312.0 | 88.8 |
| 14.7 to 15.5 | 5.6 | 35.8 | 91.2 | 164.0 | 224.5 | 66.5 |
| 15.5 to 16.4 | 0.8 | 5.1 | 12.6 | 22.4 | 32.5 | 8.6 |
| 16.4 to 17.3 | 1.9 | 10.7 | 27.7 | 49.8 | 69.8 | 17.6 |
| 17.3 to 18.1 | 2.0 | 12.6 | 31.8 | 52.8 | 81.0 | 21.4 |
| 18.1 to 19.0 | 1.1 | 6.8 | 16.6 | 30.7 | 45.1 | 11.8 |
| 19.0 to 19.9 | 1.6 | 9.2 | 23.5 | 40.0 | 59.9 | 14.3 |
| 19.9 to 20.7 | 2.1 | 11.9 | 31.8 | 60.3 | 82.0 | 20.0 |
| 20.7 to 21.6 | 3.0 | 18.0 | 45.7 | 80.2 | 115.2 | 26.8 |
| 21.6 to 22.4 | 3.0 | 15.1 | 37.2 | 66.8 | 98.3 | 23.3 |
| 22.4 to 23.3 | 0.6 | 2.9 | 7.6 | 13.3 | 21.4 | 4.6 |
| 23.3 to 24.2 | 0.2 | 0.8 | 2.1 | 3.5 | 5.0 | 1.1 |
| 24.2 to 25.0 | 1.0 | 4.7 | 12.8 | 20.5 | 34.2 | 7.2 |
| 25.0 to 25.9 | 5.4 | 33.3 | 84.2 | 149.8 | 210.9 | 56.1 |
| 25.9 to 26.8 | 3.1 | 18.3 | 46.8 | 81.4 | 122.5 | 30.6 |
| 26.8 to 27.6 | 0.8 | 4.7 | 12.8 | 22.2 | 30.9 | 8.3 |
| 27.6 to 28.5 | 3.3 | 22.2 | 54.4 | 98.7 | 142.0 | 36.9 |
| 28.5 to 29.4 | 2.5 | 14.7 | 38.1 | 73.9 | 104.7 | 24.2 |
| 29.4 to 30.2 | 1.9 | 10.8 | 29.7 | 51.5 | 75.7 | 16.6 |
| 30.2 to 31.1 | 4.6 | 21.6 | 56.5 | 105.6 | 155.7 | 34.0 |
| 31.1 to 31.9 | 3.1 | 16.3 | 41.8 | 75.0 | 108.5 | 26.2 |
| 31.9 to 32.8 | 4.4 | 21.9 | 56.0 | 100.5 | 151.9 | 35.3 |
| 32.8 to 33.7 | 3.2 | 15.0 | 39.3 | 69.5 | 102.4 | 24.4 |

These are the peaks of the mean spectrum at 20 K. A peak is a bin, 0.43 meV wide, that stands over three combined standard errors above the dip between it and any higher one. The search starts after the first bin that lies wholly above 0.1 THz, and at most the ten highest are listed.

| Energy (meV) | THz | S (fm² per meV and atom) | Standard error of S over ten batches of directions |
| --- | --- | --- | --- |
| 1.1 | 0.26 | 0.7561 | ±0.0309 |
| 2.4 | 0.57 | 0.8764 | ±0.0122 |
| 3.7 | 0.89 | 0.5358 | ±0.0063 |
| 5.4 | 1.30 | 0.5553 | ±0.0071 |
| 7.1 | 1.72 | 0.3580 | ±0.0049 |
| 8.4 | 2.04 | 0.3135 | ±0.0022 |
| 11.0 | 2.66 | 0.3035 | ±0.0018 |
| 11.9 | 2.87 | 0.2749 | ±0.0030 |
| 14.0 | 3.39 | 0.2179 | ±0.0030 |
| 14.9 | 3.60 | 0.2304 | ±0.0034 |

## Ordering F1-771

The phonons are the learned potential's, from a supercell of 1218 atoms. In each of 40 shells of Q, 0.25 1/Å thick, 100 vectors were drawn at random. The table gives S(Q, E) in thousandths of fm² per meV and atom, averaged over ranges of Q in 1/Å. Empty rows are skipped. Below the optical modes the scattering comes from few of the vectors, and is the least sure. Warming fills the low modes, but its thermal factor also weakens every one-phonon line, so the warm spectrum can lie under the cold one at high energies.

| Energy (meV) | 20 K, Q 0 to 2 | 20 K, Q 2 to 4 | 20 K, Q 4 to 6 | 20 K, Q 6 to 8 | 20 K, Q 8 to 10 | 300 K, Q 2 to 10 |
| --- | --- | --- | --- | --- | --- | --- |
| 0.0 to 0.9 | 17.8 | 150.5 | 384.3 | 501.2 | 910.1 | 1008.2 |
| 0.9 to 1.7 | 22.4 | 248.0 | 594.2 | 945.4 | 1272.7 | 1421.1 |
| 1.7 to 2.6 | 24.4 | 271.3 | 603.1 | 996.2 | 1467.7 | 1303.1 |
| 2.6 to 3.5 | 20.3 | 203.7 | 454.7 | 761.0 | 1112.2 | 835.6 |
| 3.5 to 4.3 | 16.0 | 153.3 | 360.0 | 608.5 | 862.6 | 566.5 |
| 4.3 to 5.2 | 16.9 | 152.3 | 369.7 | 630.8 | 874.6 | 504.5 |
| 5.2 to 6.1 | 14.0 | 120.3 | 299.9 | 494.8 | 730.6 | 363.2 |
| 6.1 to 7.0 | 13.4 | 106.5 | 264.6 | 441.8 | 621.4 | 273.8 |
| 7.0 to 7.8 | 10.4 | 81.6 | 200.0 | 335.9 | 474.5 | 186.0 |
| 7.8 to 8.7 | 10.6 | 79.0 | 200.4 | 337.6 | 470.1 | 174.2 |
| 8.7 to 9.6 | 8.2 | 67.4 | 169.1 | 287.3 | 397.9 | 136.9 |
| 9.6 to 10.4 | 7.8 | 62.1 | 154.2 | 256.4 | 356.5 | 117.8 |
| 10.4 to 11.3 | 11.3 | 79.2 | 203.7 | 348.9 | 460.2 | 145.2 |
| 11.3 to 12.2 | 10.0 | 72.8 | 184.8 | 316.9 | 434.7 | 130.9 |
| 12.2 to 13.0 | 6.7 | 51.2 | 125.0 | 211.4 | 293.2 | 82.7 |
| 13.0 to 13.9 | 3.0 | 21.8 | 56.4 | 96.2 | 130.6 | 37.7 |
| 13.9 to 14.8 | 6.0 | 41.0 | 103.2 | 177.8 | 245.3 | 59.8 |
| 14.8 to 15.7 | 3.3 | 21.9 | 53.9 | 93.0 | 130.6 | 34.1 |
| 15.7 to 16.5 | 1.7 | 9.9 | 25.2 | 45.5 | 66.6 | 17.0 |
| 16.5 to 17.4 | 1.8 | 10.3 | 25.0 | 47.7 | 65.6 | 15.9 |
| 17.4 to 18.3 | 2.1 | 12.8 | 31.3 | 52.9 | 74.6 | 17.9 |
| 18.3 to 19.1 | 1.2 | 6.9 | 16.9 | 29.6 | 43.3 | 12.0 |
| 19.1 to 20.0 | 2.4 | 14.9 | 38.4 | 67.3 | 96.1 | 20.7 |
| 20.0 to 20.9 | 2.8 | 15.2 | 39.3 | 66.6 | 97.7 | 23.8 |
| 20.9 to 21.7 | 3.1 | 18.1 | 44.2 | 80.8 | 110.2 | 23.0 |
| 21.7 to 22.6 | 2.3 | 12.0 | 31.5 | 58.2 | 77.8 | 18.1 |
| 22.6 to 23.5 | 0.9 | 4.0 | 10.3 | 20.1 | 27.6 | 6.0 |
| 23.5 to 24.4 | 0.8 | 4.3 | 10.9 | 18.9 | 26.2 | 5.7 |
| 24.4 to 25.2 | 1.7 | 9.3 | 23.5 | 42.2 | 57.2 | 12.5 |
| 25.2 to 26.1 | 3.9 | 24.3 | 58.6 | 105.4 | 148.1 | 35.9 |
| 26.1 to 27.0 | 3.2 | 17.3 | 46.3 | 78.0 | 112.0 | 25.1 |
| 27.0 to 27.8 | 0.7 | 5.8 | 14.2 | 23.0 | 34.3 | 8.4 |
| 27.8 to 28.7 | 3.0 | 17.2 | 44.7 | 79.3 | 116.6 | 23.9 |
| 28.7 to 29.6 | 2.7 | 14.5 | 37.9 | 69.7 | 97.2 | 20.0 |
| 29.6 to 30.4 | 3.7 | 20.3 | 53.4 | 93.5 | 139.4 | 26.1 |
| 30.4 to 31.3 | 4.1 | 21.0 | 54.4 | 99.0 | 143.9 | 27.3 |
| 31.3 to 32.2 | 3.4 | 16.7 | 43.5 | 77.8 | 108.6 | 22.2 |
| 32.2 to 33.1 | 2.7 | 13.8 | 35.9 | 64.2 | 90.7 | 19.2 |
| 33.1 to 33.9 | 2.1 | 10.3 | 26.8 | 46.8 | 64.3 | 12.0 |

These are the peaks of the mean spectrum at 20 K. A peak is a bin, 0.43 meV wide, that stands over three combined standard errors above the dip between it and any higher one. The search starts after the first bin that lies wholly above 0.1 THz, and at most the ten highest are listed. The spectrum is highest at 0.7 meV, with S = 0.9297 ±0.0379, but that bin doesn't pass this test, so the table omits it.

| Energy (meV) | THz | S (fm² per meV and atom) | Standard error of S over ten batches of directions |
| --- | --- | --- | --- |
| 2.4 | 0.58 | 0.8903 | ±0.0162 |
| 4.6 | 1.10 | 0.5150 | ±0.0065 |
| 8.5 | 2.05 | 0.2896 | ±0.0023 |
| 11.5 | 2.79 | 0.2789 | ±0.0030 |
| 14.1 | 3.42 | 0.1621 | ±0.0012 |
| 19.8 | 4.79 | 0.0807 | ±0.0010 |
| 25.4 | 6.15 | 0.0963 | ±0.0017 |
| 26.3 | 6.36 | 0.0845 | ±0.0019 |
| 28.1 | 6.78 | 0.0814 | ±0.0019 |
| 30.2 | 7.31 | 0.0904 | ±0.0016 |

## Limits

As a test, six supercells were drawn from the harmonic phonons' own distribution of displacements, with zero-point motion. This is the rms force that the harmonic constants miss in them, as a share of the whole, at the first of 100, 300 and 600 K where it passes 40%. The test's supercell is smaller than the phonons', and has harmonic constants of its own. A large share need not shift an element's mean frequency much.

| T (K) | All atoms of ordering F1-117 | Cl | K | Br | Te | Er |
| --- | --- | --- | --- | --- | --- | --- |
| 300 | 36% | 33% | 53% | 38% | 35% | 30% |
| 600 | 50% | 44% | 74% | 53% | 43% | 43% |

| T (K) | All atoms of ordering F1-1 | Cl | K | Br | Te | Er |
| --- | --- | --- | --- | --- | --- | --- |
| 300 | 34% | 32% | 56% | 37% | 32% | 29% |
| 600 | 49% | 40% | 81% | 53% | 42% | 40% |

| T (K) | All atoms of ordering F1-771 | Cl | K | Br | Te | Er |
| --- | --- | --- | --- | --- | --- | --- |
| 300 | 38% | 31% | 74% | 40% | 35% | 29% |
| 600 | 49% | 45% | 73% | 51% | 50% | 37% |

The bars cover the sampling alone. Incoherent scattering, absorption, scattering by several phonons and the modes' widths are left out, as is which Q and E an instrument can reach. With the force constants interpolated between the supercell's own wave vectors, ordering F1-117 has imaginary modes down to 0.08i THz, which are left out of any sum that meets them. At q = (0, 0, 1/4) in the conventional cell's reciprocal axes, interpolation gives 0.08i THz, and a supercell that holds that wave vector gives 0.13 THz. So that mode is an artefact of the interpolation. With the force constants interpolated between the supercell's own wave vectors, ordering F1-771 has imaginary modes down to 0.16i THz, which are left out of any sum that meets them. At q = (1/2, 1/2, 0) in the conventional cell's reciprocal axes, interpolation gives 0.16i THz, and a supercell that holds that wave vector gives 0.12i THz. So the potential has a weak instability there, and values that hang on the lowest modes are unsure. In ordering F1-117 50% of the rms force at 600 K isn't harmonic, so its values at that temperature and above are rough. For K in ordering F1-117 53% of the rms force isn't harmonic at 300 K, so that element's motion is rough from there. In ordering F1-1 49% of the rms force at 600 K isn't harmonic, so its values at that temperature and above are rough. For K in ordering F1-1 56% of the rms force isn't harmonic at 300 K, so that element's motion is rough from there. In ordering F1-771 49% of the rms force at 600 K isn't harmonic, so its values at that temperature and above are rough. For K in ordering F1-771 74% of the rms force isn't harmonic at 300 K, so that element's motion is rough from there. No separate long-range electric term is added to the phonons, so the splitting of longitudinal from transverse optical modes is missing at Γ and rough near it.
